# Raman spectrum: Mg2SbP3O12, polymorph F1

The nominal charges in Mg2SbP3O12 are Mg +2, Sb +5, P +5 and O -2.

The state of this polymorph that was run is F2-1.

## The Raman tensors

A vibration scatters light if it changes the polarisability. The modes are from r²SCAN+rVV10. Third-order perturbation theory in r²SCAN, in our DFT code, gives how a shift of each atom changes the cell's polarisability. It also gives an estimate of its own error.

It returned these slopes of the polarisability in Å², for a shift of each atom along each axis, and 0.0644 Å² as its estimate of any one's error. They were then made to sum to zero over the atoms, and averaged over the symmetry.

| Atom | Shift | xx | yy | zz | yz | xz | xy |
| --- | --- | --- | --- | --- | --- | --- | --- |
| O1 | x | 3.0024 | 1.5702 | 2.5211 | 0.3467 | 1.5020 | 0.6557 |
| O1 | y | 0.5739 | 1.5001 | 1.6578 | 0.7504 | 0.1342 | 0.0857 |
| O1 | z | 2.4127 | 1.1891 | 4.0378 | 0.6277 | 1.2566 | 0.3010 |
| O2 | x | 2.9080 | 1.6953 | 2.4153 | 0.4980 | -1.5418 | -0.6827 |
| O2 | y | -1.2599 | -0.7774 | -0.6326 | -0.9441 | 0.7025 | 0.4219 |
| O2 | z | -2.0803 | -1.8528 | -4.1540 | -0.9366 | 0.7927 | 0.5379 |
| O3 | x | -0.4389 | -0.1234 | 0.2127 | 0.2286 | -0.5563 | 1.0815 |
| O3 | y | 4.5362 | 4.4078 | 4.8839 | 0.0920 | 0.3000 | -0.8306 |
| O3 | z | 0.7148 | -0.0652 | 0.6922 | -0.2310 | 1.0252 | 0.1300 |
| O4 | x | -1.9517 | -1.3408 | -0.9643 | -0.3401 | -0.2130 | 1.0400 |
| O4 | y | 2.2405 | 4.9789 | 2.9077 | -0.7497 | 0.4911 | -1.0269 |
| O4 | z | -0.9536 | -0.9953 | -2.3284 | 1.0539 | -0.7290 | 0.0383 |
| O5 | x | 2.6332 | 1.0339 | 1.3511 | 0.2261 | 0.3277 | -0.9179 |
| O5 | y | -3.1321 | -5.8523 | -3.5219 | 0.6725 | -0.3859 | 1.9807 |
| O5 | z | 1.1962 | 1.7259 | 1.7753 | -0.8556 | 0.6588 | -0.4689 |
| O6 | x | 0.2202 | -0.3516 | -0.7585 | -0.4028 | 0.3973 | -0.9340 |
| O6 | y | -5.0275 | -4.3179 | -4.1799 | -0.0313 | -0.4294 | 0.4562 |
| O6 | z | -1.2266 | 0.7127 | -0.1215 | -0.0633 | -0.7369 | -0.6134 |
| O7 | x | 0.4389 | 0.1234 | -0.2127 | -0.2286 | 0.5563 | -1.0815 |
| O7 | y | -4.5362 | -4.4078 | -4.8839 | -0.0920 | -0.3000 | 0.8306 |
| O7 | z | -0.7148 | 0.0652 | -0.6922 | 0.2310 | -1.0252 | -0.1300 |
| O8 | x | 0.3654 | -0.0814 | -0.8449 | -0.1883 | 0.3071 | -0.8168 |
| O8 | y | -2.5645 | -3.1500 | -2.8876 | 0.2545 | -0.5727 | 0.4921 |
| O8 | z | 4.4225 | 2.8206 | 2.7452 | 0.2079 | -0.6653 | -0.4855 |
| O9 | x | -0.3249 | -0.1374 | 0.4074 | 0.1484 | -0.3174 | 1.2568 |
| O9 | y | 2.9102 | 3.0889 | 3.6649 | -0.0816 | 0.8796 | -0.1248 |
| O9 | z | -3.6139 | -3.3454 | -3.5219 | -0.3717 | 0.3495 | 1.0065 |
| O10 | x | -0.2202 | 0.3516 | 0.7585 | 0.4028 | -0.3973 | 0.9340 |
| O10 | y | 5.0275 | 4.3179 | 4.1799 | 0.0313 | 0.4294 | -0.4562 |
| O10 | z | 1.2266 | -0.7127 | 0.1215 | 0.0633 | 0.7369 | 0.6134 |
| O11 | x | -2.4769 | -0.9205 | -1.5591 | -0.2861 | 0.4032 | -1.0071 |
| O11 | y | -1.8101 | -2.5794 | -1.6506 | 0.0303 | 0.1861 | -1.1869 |
| O11 | z | 0.7505 | 0.3771 | 1.3666 | -0.7048 | -0.6725 | 0.2371 |
| O12 | x | -1.4618 | -0.6915 | -1.2316 | 0.3260 | -0.6772 | 1.0116 |
| O12 | y | 2.1333 | 5.0616 | 2.4898 | -0.4475 | 0.1743 | -1.2581 |
| O12 | z | -0.8930 | -1.6239 | -1.6051 | 1.0139 | -0.5899 | 0.5849 |
| O13 | x | 1.4618 | 0.6915 | 1.2316 | -0.3260 | 0.6772 | -1.0116 |
| O13 | y | -2.1333 | -5.0616 | -2.4898 | 0.4475 | -0.1743 | 1.2581 |
| O13 | z | 0.8930 | 1.6239 | 1.6051 | -1.0139 | 0.5899 | -0.5849 |
| O14 | x | 2.4769 | 0.9205 | 1.5591 | 0.2861 | -0.4032 | 1.0071 |
| O14 | y | 1.8101 | 2.5794 | 1.6506 | -0.0303 | -0.1861 | 1.1869 |
| O14 | z | -0.7505 | -0.3771 | -1.3666 | 0.7048 | 0.6725 | -0.2371 |
| O15 | x | 5.0584 | 4.2419 | 5.0139 | 0.8648 | 0.4219 | -1.7264 |
| O15 | y | -1.4606 | -0.1067 | 0.5452 | 1.0041 | 0.8787 | -0.7502 |
| O15 | z | 0.7353 | 0.2914 | -0.0417 | -0.4237 | 1.0016 | 0.8697 |
| O16 | x | 0.3249 | 0.1374 | -0.4074 | -0.1484 | 0.3174 | -1.2568 |
| O16 | y | -2.9102 | -3.0889 | -3.6649 | 0.0816 | -0.8796 | 0.1248 |
| O16 | z | 3.6139 | 3.3454 | 3.5219 | 0.3717 | -0.3495 | -1.0065 |
| O17 | x | -0.3654 | 0.0814 | 0.8449 | 0.1883 | -0.3071 | 0.8168 |
| O17 | y | 2.5645 | 3.1500 | 2.8876 | -0.2545 | 0.5727 | -0.4921 |
| O17 | z | -4.4225 | -2.8206 | -2.7452 | -0.2079 | 0.6653 | 0.4855 |
| O18 | x | -5.0212 | -3.6963 | -5.4411 | -0.3131 | -0.9298 | 1.5471 |
| O18 | y | 1.5048 | 0.9550 | -1.1146 | -0.2815 | -0.8939 | 0.7798 |
| O18 | z | -0.4200 | -0.1432 | 0.6594 | 0.0882 | -0.9890 | -0.8482 |
| O19 | x | 5.0212 | 3.6963 | 5.4411 | 0.3131 | 0.9298 | -1.5471 |
| O19 | y | -1.5048 | -0.9550 | 1.1146 | 0.2815 | 0.8939 | -0.7798 |
| O19 | z | 0.4200 | 0.1432 | -0.6594 | -0.0882 | 0.9890 | 0.8482 |
| O20 | x | -2.6332 | -1.0339 | -1.3511 | -0.2261 | -0.3277 | 0.9179 |
| O20 | y | 3.1321 | 5.8523 | 3.5219 | -0.6725 | 0.3859 | -1.9807 |
| O20 | z | -1.1962 | -1.7259 | -1.7753 | 0.8556 | -0.6588 | 0.4689 |
| O21 | x | 1.9517 | 1.3408 | 0.9643 | 0.3401 | 0.2130 | -1.0400 |
| O21 | y | -2.2405 | -4.9789 | -2.9077 | 0.7497 | -0.4911 | 1.0269 |
| O21 | z | 0.9536 | 0.9953 | 2.3284 | -1.0539 | 0.7290 | -0.0383 |
| O22 | x | -5.0584 | -4.2419 | -5.0139 | -0.8648 | -0.4219 | 1.7264 |
| O22 | y | 1.4606 | 0.1067 | -0.5452 | -1.0041 | -0.8787 | 0.7502 |
| O22 | z | -0.7353 | -0.2914 | 0.0417 | 0.4237 | -1.0016 | -0.8697 |
| O23 | x | -2.9080 | -1.6953 | -2.4153 | -0.4980 | 1.5418 | 0.6827 |
| O23 | y | 1.2599 | 0.7774 | 0.6326 | 0.9441 | -0.7025 | -0.4219 |
| O23 | z | 2.0803 | 1.8528 | 4.1540 | 0.9366 | -0.7927 | -0.5379 |
| O24 | x | -3.0024 | -1.5702 | -2.5211 | -0.3467 | -1.5020 | -0.6557 |
| O24 | y | -0.5739 | -1.5001 | -1.6578 | -0.7504 | -0.1342 | -0.0857 |
| O24 | z | -2.4127 | -1.1891 | -4.0378 | -0.6277 | -1.2566 | -0.3010 |
| Mg1 | x | 0.0000 | 0.0000 | 0.0000 | 0.0000 | 0.0000 | 0.0000 |
| Mg1 | y | 0.0000 | 0.0000 | 0.0000 | 0.0000 | 0.0000 | 0.0000 |
| Mg1 | z | 0.0000 | 0.0000 | 0.0000 | 0.0000 | 0.0000 | 0.0000 |
| Mg2 | x | 0.0000 | 0.0000 | 0.0000 | 0.0000 | 0.0000 | 0.0000 |
| Mg2 | y | 0.0000 | 0.0000 | 0.0000 | 0.0000 | 0.0000 | 0.0000 |
| Mg2 | z | 0.0000 | 0.0000 | 0.0000 | 0.0000 | 0.0000 | 0.0000 |
| Mg3 | x | 0.0138 | 0.6189 | 0.0700 | 0.3379 | -0.1840 | -0.5957 |
| Mg3 | y | -0.9469 | -0.7903 | -0.4448 | -0.4739 | 0.1132 | -0.4268 |
| Mg3 | z | 0.2550 | -0.2123 | 0.9948 | -0.5260 | -0.1120 | -0.0212 |
| Mg4 | x | -0.0138 | -0.6189 | -0.0700 | -0.3379 | 0.1840 | 0.5957 |
| Mg4 | y | 0.9469 | 0.7903 | 0.4448 | 0.4739 | -0.1132 | 0.4268 |
| Mg4 | z | -0.2550 | 0.2123 | -0.9948 | 0.5260 | 0.1120 | 0.0212 |
| P1 | x | 1.8649 | -0.3460 | -1.3685 | -1.2064 | -0.2473 | -0.4938 |
| P1 | y | -0.7123 | -3.2890 | -2.7407 | -0.8232 | -1.4783 | 2.5717 |
| P1 | z | -2.2677 | 1.2177 | -0.8622 | 0.3001 | -1.4972 | -2.4729 |
| P2 | x | -2.0052 | -0.5597 | 1.8556 | 0.4857 | -0.4836 | -0.1716 |
| P2 | y | -0.9507 | 1.5477 | 3.0877 | -0.9146 | 2.4964 | -2.3518 |
| P2 | z | -2.3048 | -1.5792 | -2.7043 | -0.3719 | 1.2844 | 1.4038 |
| P3 | x | 4.4480 | 2.1976 | 1.9009 | -0.0710 | 0.1539 | -0.7772 |
| P3 | y | -1.3822 | -1.2923 | -2.5497 | 0.7494 | -1.5440 | 2.3505 |
| P3 | z | 0.4372 | 2.4996 | -1.2214 | 1.8453 | -1.2362 | -1.6976 |
| P4 | x | -4.4480 | -2.1976 | -1.9009 | 0.0710 | -0.1539 | 0.7772 |
| P4 | y | 1.3822 | 1.2923 | 2.5497 | -0.7494 | 1.5440 | -2.3505 |
| P4 | z | -0.4372 | -2.4996 | 1.2214 | -1.8453 | 1.2362 | 1.6976 |
| P5 | x | 2.0052 | 0.5597 | -1.8556 | -0.4857 | 0.4836 | 0.1716 |
| P5 | y | 0.9507 | -1.5477 | -3.0877 | 0.9146 | -2.4964 | 2.3518 |
| P5 | z | 2.3048 | 1.5792 | 2.7043 | 0.3719 | -1.2844 | -1.4038 |
| P6 | x | -1.8649 | 0.3460 | 1.3685 | 1.2064 | 0.2473 | 0.4938 |
| P6 | y | 0.7123 | 3.2890 | 2.7407 | 0.8232 | 1.4783 | -2.5717 |
| P6 | z | 2.2677 | -1.2177 | 0.8622 | -0.3001 | 1.4972 | 2.4729 |
| Sb1 | x | 0.0033 | 0.2925 | -0.3486 | 0.3732 | -0.6189 | -0.3098 |
| Sb1 | y | -0.3888 | 0.5165 | -0.2338 | 0.2565 | 0.2449 | -0.1764 |
| Sb1 | z | -0.8903 | 0.4738 | 0.9184 | -0.2251 | 0.2479 | -0.6387 |
| Sb2 | x | -0.0033 | -0.2925 | 0.3486 | -0.3732 | 0.6189 | 0.3098 |
| Sb2 | y | 0.3888 | -0.5165 | 0.2338 | -0.2565 | -0.2449 | 0.1764 |
| Sb2 | z | 0.8903 | -0.4738 | -0.9184 | 0.2251 | -0.2479 | 0.6387 |

Summing over the atoms with a mode's eigenvector, over the roots of the masses, gives its Raman tensor, in Å²/√amu. A degenerate mode has one for each partner.

| cm⁻¹ | Symmetry | xx | yy | zz | yz | xz | xy |
| --- | --- | --- | --- | --- | --- | --- | --- |
| 141.8 | Ag | -0.046 | 0.057 | 0.003 | 0.017 | -0.098 | -0.013 |
| 145.0 | Ag | -0.011 | 0.122 | 0.081 | 0.016 | 0.093 | 0.069 |
| 159.9 | Ag | -0.151 | -0.210 | -0.142 | 0.047 | -0.078 | -0.036 |
| 164.9 | Ag | -0.082 | -0.123 | -0.194 | 0.048 | 0.001 | 0.036 |
| 169.9 | Ag | 0.052 | 0.321 | 0.156 | -0.072 | -0.153 | -0.016 |
| 180.9 | Ag | -0.016 | 0.416 | 0.217 | -0.232 | 0.001 | 0.114 |
| 182.8 | Ag | -0.101 | -0.574 | -0.159 | 0.084 | 0.044 | -0.093 |
| 216.4 | Ag | -0.138 | -0.322 | -0.547 | -0.119 | 0.081 | -0.001 |
| 220.6 | Ag | -0.558 | -0.327 | -0.662 | 0.117 | -0.127 | 0.093 |
| 225.5 | Ag | -0.308 | -0.274 | -0.059 | -0.116 | -0.117 | 0.040 |
| 238.4 | Ag | 0.148 | 0.283 | 0.057 | 0.022 | -0.195 | -0.175 |
| 244.1 | Ag | 0.221 | 0.094 | -0.011 | 0.143 | -0.150 | -0.114 |
| 252.7 | Ag | 0.379 | 0.192 | 0.357 | -0.040 | -0.177 | 0.152 |
| 260.8 | Ag | 0.187 | 0.444 | 0.187 | 0.201 | 0.049 | 0.257 |
| 280.3 | Ag | -0.314 | -0.065 | -0.373 | 0.049 | 0.131 | -0.088 |
| 293.9 | Ag | 0.305 | 0.004 | -0.200 | 0.018 | -0.074 | -0.019 |
| 295.2 | Ag | -0.337 | -0.066 | 0.007 | 0.027 | -0.144 | -0.152 |
| 309.3 | Ag | 0.021 | 0.013 | 0.002 | -0.048 | -0.439 | -0.157 |
| 328.6 | Ag | 0.473 | 0.499 | 0.365 | -0.051 | 0.227 | -0.085 |
| 337.6 | Ag | -0.265 | -0.395 | -0.030 | 0.054 | -0.095 | 0.312 |
| 348.7 | Ag | -0.279 | -0.413 | -0.042 | -0.068 | 0.088 | 0.216 |
| 355.9 | Ag | 0.291 | 0.028 | 0.302 | -0.284 | 0.112 | -0.044 |
| 383.1 | Ag | 0.288 | 0.386 | 0.072 | 0.172 | -0.163 | -0.074 |
| 393.9 | Ag | -1.678 | -0.926 | -1.373 | -0.223 | 0.021 | -0.094 |
| 445.1 | Ag | 1.297 | 1.627 | 1.449 | -0.133 | 0.251 | -0.410 |
| 453.2 | Ag | 0.833 | 0.346 | 0.679 | 0.057 | 0.088 | 0.124 |
| 467.3 | Ag | 1.438 | 1.085 | 1.015 | 0.189 | -0.348 | -0.208 |
| 496.3 | Ag | -0.682 | -0.083 | -0.476 | 0.054 | -0.336 | -0.211 |
| 505.8 | Ag | -0.055 | 0.208 | -0.412 | 0.352 | -0.119 | -0.012 |
| 513.9 | Ag | -0.446 | -0.334 | -0.518 | 0.030 | -0.283 | -0.038 |
| 525.7 | Ag | -0.186 | -0.683 | -0.233 | 0.214 | 0.042 | -0.255 |
| 535.4 | Ag | -0.054 | -0.044 | 0.036 | -0.105 | -0.104 | -0.020 |
| 553.8 | Ag | -0.904 | -1.791 | -1.343 | 0.209 | -0.046 | 0.097 |
| 565.0 | Ag | -0.205 | -0.221 | -0.128 | -0.058 | 0.098 | 0.032 |
| 582.6 | Ag | -0.965 | -0.593 | -0.683 | 0.133 | -0.020 | 0.114 |
| 596.7 | Ag | 0.599 | 0.655 | 0.050 | 0.216 | -0.119 | -0.088 |
| 644.0 | Ag | 1.622 | 1.445 | 1.629 | 0.082 | -0.005 | 0.014 |
| 674.4 | Ag | -0.650 | 0.478 | 0.393 | -0.015 | -0.031 | 0.059 |
| 681.2 | Ag | 0.032 | -0.151 | 0.376 | -0.252 | 0.094 | 0.030 |
| 792.9 | Ag | 0.086 | 0.370 | -0.535 | 0.407 | -0.756 | -0.201 |
| 831.0 | Ag | 0.930 | -0.199 | -0.565 | -0.313 | -0.074 | 0.515 |
| 880.7 | Ag | 1.317 | 0.599 | 0.192 | -0.195 | 0.007 | -0.209 |
| 895.3 | Ag | -0.265 | -0.012 | 0.043 | 0.071 | -0.182 | -0.094 |
| 968.8 | Ag | 0.023 | 0.350 | -0.286 | 0.366 | -0.164 | -0.057 |
| 983.1 | Ag | -0.955 | -0.708 | -1.371 | -0.323 | -0.375 | 0.901 |
| 1077.6 | Ag | -0.072 | -0.061 | -0.069 | -0.027 | -1.011 | -0.410 |
| 1103.7 | Ag | 0.280 | 0.136 | 1.269 | 0.480 | 0.134 | -0.294 |
| 1153.3 | Ag | -3.483 | -3.344 | -3.814 | -0.208 | -0.272 | 0.863 |
| 1232.3 | Ag | -0.442 | -0.407 | -0.666 | 0.108 | -0.504 | -0.007 |
| 1246.1 | Ag | -0.323 | -1.427 | -0.442 | 0.463 | -0.379 | 0.788 |
| 1292.9 | Ag | -0.526 | -1.352 | -0.725 | 0.239 | -0.459 | 1.427 |

## The lines of a powder

A powder sees only a tensor's mean a and its anisotropy γ, summed in squares over any partners. The activity, here for each primitive cell, is 45a² + 7γ², and the depolarisation ratio is 3γ²/(45a² + 4γ²), which is 0.75 unless the mode keeps the whole symmetry. For the strongest line, at 1153 cm⁻¹ (Ag), a² = 12.5808 and γ² = 2.7602 Å⁴/amu, so 45a² + 7γ² = 585.46. A line's area is the activity times (ν₀ − ν)⁴ (n + 1)/ν, where ν₀ is the laser's 18,797 cm⁻¹ and n is the mode's occupation, here 0.004 at 300 K. As the share of the light that is sent straight back, this line's is 72.8 × 10⁻⁹ per cm and steradian.

| cm⁻¹ | Symmetry | a² | γ² | Activity (Å⁴/amu) | Depolarisation | Area (strongest = 100) | Kinetic energy and motion |
| --- | --- | --- | --- | --- | --- | --- | --- |
| 141.8 | Ag | 0 | 0.0381 | 0.267 | 0.75 | 0.9 | Sb 57%, O 27% |
| 145.0 | Ag | 0.0041 | 0.0549 | 0.569 | 0.41 | 1.9 | Sb 49%, O 23% |
| 159.9 | Ag | 0.0282 | 0.0327 | 1.50 | 0.07 | 4.3 | O 53%, Sb 23%, P 21% |
| 164.9 | Ag | 0.0177 | 0.0205 | 0.938 | 0.07 | 2.5 | Sb 45%, O 38% |
| 169.9 | Ag | 0.0312 | 0.142 | 2.40 | 0.22 | 6.2 | O 69%, P 18%; shifts PO₄ groups |
| 180.9 | Ag | 0.0424 | 0.341 | 4.29 | 0.31 | 9.9 | O 65%, P 24%; shifts PO₄ groups |
| 182.8 | Ag | 0.0775 | 0.253 | 5.26 | 0.17 | 12.0 | O 59%, Mg 19%, P 17% |
| 216.4 | Ag | 0.113 | 0.187 | 6.38 | 0.10 | 11.0 | O 64% |
| 220.6 | Ag | 0.266 | 0.204 | 13.4 | 0.05 | 22.4 | O 75% |
| 225.5 | Ag | 0.0456 | 0.140 | 3.03 | 0.16 | 4.9 | O 75% |
| 238.4 | Ag | 0.0265 | 0.246 | 2.91 | 0.34 | 4.3 | O 62%, Mg 26% |
| 244.1 | Ag | 0.0102 | 0.208 | 1.92 | 0.48 | 2.7 | O 60%, Mg 26% |
| 252.7 | Ag | 0.0957 | 0.200 | 5.71 | 0.12 | 7.7 | O 63%, P 20%; shifts PO₄ groups |
| 260.8 | Ag | 0.0743 | 0.392 | 6.09 | 0.24 | 7.8 | O 80%, P 19% |
| 280.3 | Ag | 0.0628 | 0.162 | 3.96 | 0.14 | 4.5 | O 76%, P 17% |
| 293.9 | Ag | 0.0013 | 0.212 | 1.54 | 0.70 | 1.7 | O 70% |
| 295.2 | Ag | 0.0175 | 0.232 | 2.41 | 0.41 | 2.6 | O 66% |
| 309.3 | Ag | 0.0001 | 0.659 | 4.62 | 0.75 | 4.6 | O 81% |
| 328.6 | Ag | 0.199 | 0.199 | 10.3 | 0.06 | 9.3 | O 64%, Mg 24%; stretches Mg–O |
| 337.6 | Ag | 0.0528 | 0.431 | 5.39 | 0.32 | 4.7 | O 78%; turns PO₄ groups |
| 348.7 | Ag | 0.0598 | 0.283 | 4.67 | 0.22 | 3.9 | O 80% |
| 355.9 | Ag | 0.0428 | 0.357 | 4.43 | 0.32 | 3.6 | O 85% |
| 383.1 | Ag | 0.0619 | 0.263 | 4.63 | 0.21 | 3.3 | O 85% |
| 393.9 | Ag | 1.76 | 0.606 | 83.3 | 0.02 | 57.9 | O 85% |
| 445.1 | Ag | 2.12 | 0.829 | 101 | 0.03 | 59.3 | O 93%; bends PO₄ groups |
| 453.2 | Ag | 0.383 | 0.264 | 19.1 | 0.04 | 10.9 | O 80%; bends PO₄ groups |
| 467.3 | Ag | 1.39 | 0.755 | 67.9 | 0.03 | 37.2 | O 84%; bends PO₄ groups |
| 496.3 | Ag | 0.171 | 0.760 | 13.0 | 0.21 | 6.6 | O 88%; bends PO₄ groups |
| 505.8 | Ag | 0.0075 | 0.705 | 5.28 | 0.67 | 2.6 | O 90%; bends PO₄ groups |
| 513.9 | Ag | 0.187 | 0.273 | 10.3 | 0.09 | 5.0 | O 78%, Mg 17%; bends PO₄ groups |
| 525.7 | Ag | 0.135 | 0.562 | 10.0 | 0.20 | 4.7 | O 73%, P 25%; bends PO₄ groups |
| 535.4 | Ag | 0.0004 | 0.0743 | 0.539 | 0.70 | 0.2 | O 79%, P 19%; bends PO₄ groups |
| 553.8 | Ag | 1.81 | 0.755 | 86.8 | 0.03 | 37.8 | O 68%, P 31%; bends PO₄ groups |
| 565.0 | Ag | 0.0341 | 0.0494 | 1.88 | 0.09 | 0.8 | O 65%, P 33%; bends PO₄ groups |
| 582.6 | Ag | 0.558 | 0.206 | 26.6 | 0.02 | 10.8 | O 65%, P 27%; bends PO₄ groups |
| 596.7 | Ag | 0.189 | 0.541 | 12.3 | 0.15 | 4.9 | O 65%, P 25%; bends PO₄ groups |
| 644.0 | Ag | 2.45 | 0.0535 | 111 | 0.00 | 39.6 | O 79%, P 18%; bends PO₄ groups |
| 674.4 | Ag | 0.0054 | 1.20 | 8.62 | 0.71 | 2.9 | O 79%, P 21%; bends PO₄ groups |
| 681.2 | Ag | 0.0073 | 0.434 | 3.36 | 0.63 | 1.1 | O 67%, P 24%; bends PO₄ groups |
| 792.9 | Ag | 0.0007 | 2.98 | 20.9 | 0.75 | 5.7 | O 70%, P 29%; stretches P–O out of phase |
| 831.0 | Ag | 0.0030 | 2.93 | 20.6 | 0.74 | 5.3 | O 73%, P 26%; stretches P–O out of phase |
| 880.7 | Ag | 0.494 | 1.22 | 30.8 | 0.13 | 7.4 | O 83%, P 16%; stretches P–O |
| 895.3 | Ag | 0.0061 | 0.221 | 1.83 | 0.57 | 0.4 | O 72%, P 27%; stretches P–O out of phase |
| 968.8 | Ag | 0.0008 | 0.795 | 5.60 | 0.74 | 1.2 | O 85%; stretches P–O |
| 983.1 | Ag | 1.02 | 3.51 | 70.6 | 0.18 | 14.8 | O 93%; stretches P–O |
| 1077.6 | Ag | 0.0045 | 3.58 | 25.2 | 0.74 | 4.7 | O 68%, P 32%; stretches P–O out of phase |
| 1103.7 | Ag | 0.316 | 2.15 | 29.2 | 0.28 | 5.3 | O 74%, P 26%; stretches P–O |
| 1153.3 | Ag | 12.6 | 2.76 | 585 | 0.01 | 100.0 | O 69%, P 31%; stretches P–O out of phase |
| 1232.3 | Ag | 0.255 | 0.857 | 17.5 | 0.17 | 2.7 | O 61%, P 39%; stretches P–O out of phase |
| 1246.1 | Ag | 0.534 | 4.04 | 52.3 | 0.30 | 8.1 | O 59%, P 41%; stretches P–O out of phase |
| 1292.9 | Ag | 0.753 | 7.47 | 86.2 | 0.35 | 12.7 | O 55%, P 45%; stretches P–O out of phase |

The Raman tensors are static ones, which hold for a laser well below the crystal's electronic transitions. On its k-mesh, r²SCAN+rVV10 gives a gap of 3.13 eV and a smallest direct gap of 3.21 eV. The r²SCAN run for the field gives a gap of 3.17 eV on its own mesh. HSE06 gives 4.34 eV, on the mesh of its run in a field. The laser's 2.33 eV is 0.80 eV below the smallest calculated gap, where the approach to resonance can already strengthen some lines more than others.

These gaps are only a guide to where absorption starts, since semilocal functionals tend to make gaps too small, a k-mesh can miss the band edges, and excitons are left out. The modes' frequencies and symmetries don't depend on the laser, but the strengths are those of scattering far from resonance, and a spectrum measured with this laser may have different ones.

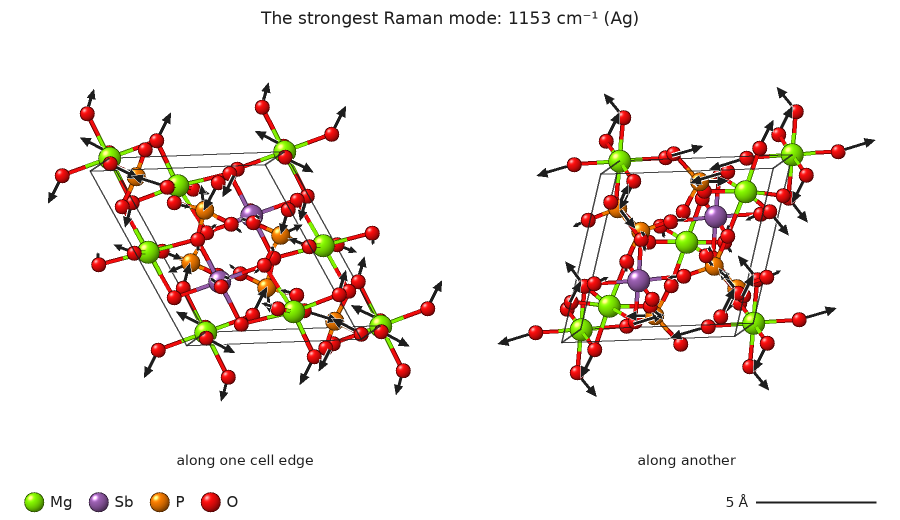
The strongest Raman mode of polymorph F1 of Mg2SbP3O12, at 1153 cm⁻¹ (Ag). Its kinetic energy and motion: O 69%, P 31%; stretches P–O out of phase. The arrows give the atoms' displacements, much enlarged and seen along two edges of the cell. Those under 15% of the largest are left out.

With each line a Lorentzian of 6 cm⁻¹, an assumed width, the spectrum's peaks are as follows, in % of the tallest.

| cm⁻¹ | Height |
| --- | --- |
| 145 | 2.9 |
| 160 | 6.2 |
| 170 | 8.7 |
| 182 | 20.8 |
| 220 | 28.0 |
| 238 | 6.7 |
| 244 | 5.6 |
| 253 | 9.7 |
| 260 | 9.4 |
| 280 | 5.4 |
| 295 | 4.8 |
| 309 | 5.4 |
| 329 | 10.4 |
| 338 | 6.4 |
| 349 | 5.4 |
| 356 | 5.0 |
| 394 | 58.5 |
| 445 | 61.5 |
| 467 | 39.0 |
| 496 | 7.8 |
| 506 | 4.6 |
| 514 | 6.4 |
| 526 | 5.9 |
| 554 | 38.3 |
| 582 | 11.7 |
| 596 | 5.8 |
| 644 | 39.7 |
| 674 | 3.6 |
| 680 | 2.0 |
| 793 | 5.8 |
| 831 | 5.4 |
| 881 | 7.5 |
| 895 | 0.8 |
| 969 | 1.9 |
| 983 | 14.9 |
| 1078 | 5.0 |
| 1104 | 5.7 |
| 1153 | 100.0 |
| 1232 | 3.3 |
| 1246 | 8.4 |
| 1293 | 12.8 |

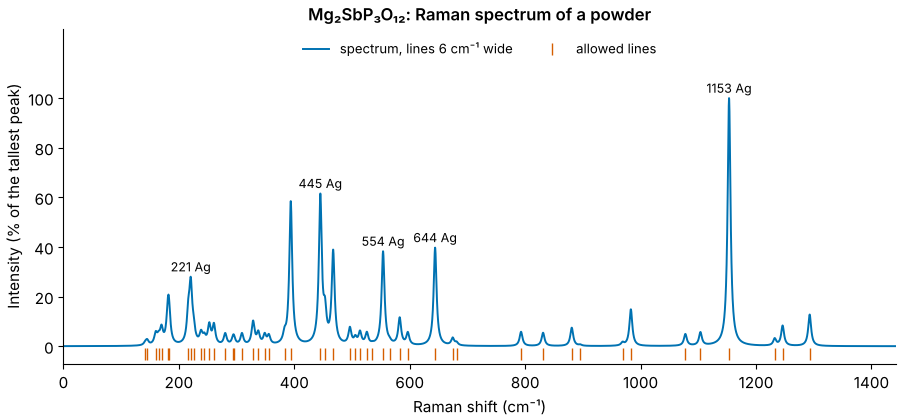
The Stokes Raman spectrum of a powder of polymorph F1 of Mg2SbP3O12, for a laser at 532 nm and 300 K, with resonance left out, with an assumed width of 6 cm⁻¹. The ticks mark every real line that symmetry allows.

## Error bars

The program's estimate of 0.0644 Å² is 1% of the largest slope, 5.85 Å². An area goes as a slope's square, so the strongest lines' areas are within about 3%, and weak lines' less well.

The error bars are numerical, and rounded up. They leave out the functional's own error, which is usually the larger, and all effects of temperature.

```
Our DFT code, r²SCAN, the Raman tensors by third-order perturbation theory: 36 atoms (P-1 at rest), 3×3×2 k-points, 500 eV, 9 s on one NVIDIA H100 GPU
```

## Limits

The polarisability is the static one. Widths are assumed, and overtones and longitudinal lines are left out.
